# Local structure and the atoms' vibrations: Mg5Sn4O2F14, polymorph S29

The nominal charges in Mg5Sn4O2F14 are Mg +2, Sn +2, O -2 and F -1.

The phonons here are calculated in the learned interatomic potential that was used for the structure search.

Total scattering and X-ray absorption fine structure see distances between atoms, blurred by vibration. Neighbours tend to move together, so the blur is less than their separate motions would give. For two atoms joined by the unit vector d, the mean square relative displacement is σ² = d·U₁·d + d·U₂·d − 2⟨(d·u₁)(d·u₂)⟩, where U is an atom's own mean square displacement and the last term is summed over all the phonons with their phases.

## Polymorph S29

The phonons are the learned potential's, from a supercell of 3500 atoms and a mesh of 12×6×4 wave vectors. Distances are those of its static structure, with no thermal expansion.

### Near contacts

Each row is a set of contacts that symmetry makes equal, in the first shell of its two elements. Two elements are listed if their shortest distance is within 1.25 times the larger of their nearest-neighbour distances. A shell ends at the widest gap in their distances that begins within 1.35 times the shortest. σ² is in Å². The last column is the share of the two atoms' separate motion at 300 K that their moving together removes.

| Pair | Length (Å) | In the primitive cell | σ² at 20 K | σ² at 100 K | σ² at 200 K | σ² at 300 K | σ² at 450 K | σ² at 600 K | Correlation |
| --- | --- | --- | --- | --- | --- | --- | --- | --- | --- |
| Sn–O | 2.087 | 2 | 0.0025 | 0.0026 | 0.0030 | 0.0037 | 0.0048 | 0.0061 | 81% |
| Sn–O | 2.102 | 2 | 0.0027 | 0.0029 | 0.0034 | 0.0041 | 0.0055 | 0.0069 | 77% |
| Sn–O | 2.103 | 2 | 0.0027 | 0.0028 | 0.0032 | 0.0039 | 0.0051 | 0.0065 | 77% |
| Sn–O | 2.103 | 2 | 0.0027 | 0.0028 | 0.0032 | 0.0039 | 0.0052 | 0.0065 | 79% |
| Sn–O | 2.117 | 2 | 0.0027 | 0.0029 | 0.0034 | 0.0042 | 0.0056 | 0.0071 | 73% |
| Sn–O | 2.155 | 2 | 0.0030 | 0.0032 | 0.0040 | 0.0051 | 0.0069 | 0.0089 | 71% |
| Mg–F | 1.903 | 2 | 0.0031 | 0.0031 | 0.0034 | 0.0038 | 0.0049 | 0.0060 | 70% |
| Mg–F | 1.909 | 2 | 0.0033 | 0.0033 | 0.0036 | 0.0042 | 0.0053 | 0.0067 | 74% |
| Mg–F | 1.933 | 2 | 0.0036 | 0.0037 | 0.0041 | 0.0049 | 0.0064 | 0.0080 | 73% |
| Mg–F | 1.934 | 2 | 0.0034 | 0.0034 | 0.0038 | 0.0044 | 0.0057 | 0.0071 | 69% |
| Mg–F | 1.935 | 2 | 0.0036 | 0.0037 | 0.0041 | 0.0049 | 0.0064 | 0.0081 | 71% |
| Mg–F | 1.938 | 2 | 0.0036 | 0.0037 | 0.0041 | 0.0049 | 0.0064 | 0.0080 | 71% |
| Mg–F | 1.950 | 2 | 0.0036 | 0.0037 | 0.0042 | 0.0050 | 0.0066 | 0.0083 | 70% |
| Mg–F | 1.954 | 2 | 0.0036 | 0.0037 | 0.0041 | 0.0048 | 0.0063 | 0.0080 | 68% |
| Mg–F | 1.954 | 2 | 0.0037 | 0.0038 | 0.0043 | 0.0052 | 0.0068 | 0.0086 | 65% |
| Mg–F | 1.954 | 2 | 0.0039 | 0.0040 | 0.0045 | 0.0055 | 0.0073 | 0.0092 | 69% |
| Mg–F | 1.955 | 2 | 0.0038 | 0.0038 | 0.0043 | 0.0052 | 0.0069 | 0.0087 | 67% |
| Mg–F | 1.963 | 2 | 0.0037 | 0.0038 | 0.0043 | 0.0051 | 0.0067 | 0.0085 | 66% |
| Mg–F | 1.964 | 2 | 0.0039 | 0.0040 | 0.0046 | 0.0055 | 0.0073 | 0.0093 | 67% |
| Mg–F | 1.972 | 2 | 0.0038 | 0.0039 | 0.0044 | 0.0052 | 0.0069 | 0.0088 | 67% |
| Mg–F | 1.986 | 2 | 0.0039 | 0.0039 | 0.0045 | 0.0055 | 0.0073 | 0.0093 | 63% |
| Mg–F | 1.998 | 2 | 0.0040 | 0.0041 | 0.0048 | 0.0059 | 0.0078 | 0.0100 | 65% |
| Mg–F | 1.998 | 2 | 0.0039 | 0.0041 | 0.0048 | 0.0059 | 0.0078 | 0.0100 | 61% |
| Mg–F | 1.999 | 2 | 0.0041 | 0.0042 | 0.0049 | 0.0061 | 0.0081 | 0.0104 | 60% |
| Mg–F | 2.002 | 2 | 0.0040 | 0.0041 | 0.0048 | 0.0059 | 0.0079 | 0.0101 | 61% |
| Mg–F | 2.005 | 2 | 0.0041 | 0.0042 | 0.0050 | 0.0062 | 0.0084 | 0.0107 | 58% |
| Mg–F | 2.008 | 2 | 0.0046 | 0.0048 | 0.0058 | 0.0073 | 0.0100 | 0.0128 | 63% |
| Mg–F | 2.020 | 2 | 0.0043 | 0.0044 | 0.0053 | 0.0067 | 0.0091 | 0.0116 | 56% |
| Mg–F | 2.024 | 2 | 0.0044 | 0.0046 | 0.0055 | 0.0070 | 0.0095 | 0.0122 | 57% |
| Mg–F | 2.038 | 2 | 0.0045 | 0.0047 | 0.0057 | 0.0073 | 0.0099 | 0.0128 | 57% |
| Mg–F | 2.039 | 2 | 0.0043 | 0.0045 | 0.0055 | 0.0068 | 0.0093 | 0.0119 | 55% |
| Mg–F | 2.041 | 2 | 0.0046 | 0.0048 | 0.0059 | 0.0076 | 0.0104 | 0.0133 | 55% |
| Mg–F | 2.048 | 2 | 0.0048 | 0.0050 | 0.0062 | 0.0079 | 0.0109 | 0.0140 | 52% |
| Mg–F | 2.058 | 2 | 0.0046 | 0.0049 | 0.0060 | 0.0077 | 0.0106 | 0.0136 | 53% |
| Mg–F | 2.071 | 2 | 0.0051 | 0.0055 | 0.0072 | 0.0094 | 0.0131 | 0.0171 | 52% |
| Sn–F | 2.101 | 2 | 0.0027 | 0.0028 | 0.0034 | 0.0042 | 0.0057 | 0.0073 | 80% |
| Sn–F | 2.139 | 2 | 0.0028 | 0.0031 | 0.0040 | 0.0051 | 0.0071 | 0.0091 | 72% |
| Sn–F | 2.148 | 2 | 0.0031 | 0.0034 | 0.0044 | 0.0056 | 0.0078 | 0.0101 | 72% |
| Sn–F | 2.152 | 2 | 0.0031 | 0.0033 | 0.0041 | 0.0052 | 0.0072 | 0.0093 | 80% |
| Sn–F | 2.180 | 2 | 0.0034 | 0.0039 | 0.0052 | 0.0069 | 0.0098 | 0.0127 | 68% |
| Sn–F | 2.192 | 2 | 0.0034 | 0.0039 | 0.0053 | 0.0070 | 0.0098 | 0.0128 | 67% |

Where a shell is narrow, a measurement sees its thermal σ² and the static variance of its lengths added together. By kind, and split at any gap of over 0.2 Å, these are:

| Pair | Contacts in the primitive cell | Mean length (Å) | Static variance (Å²) | Thermal σ² at 20 K (Å²) | At 300 K | Range of lengths (Å) | Range of σ² at 300 K |
| --- | --- | --- | --- | --- | --- | --- | --- |
| Sn–O | 12 | 2.111 | 0.0005 | 0.0027 | 0.0041 | 2.087 to 2.155 | 0.0037 to 0.0051 |
| Mg–F | 58 | 1.985 | 0.0020 | 0.0040 | 0.0059 | 1.903 to 2.071 | 0.0038 to 0.0094 |
| Sn–F | 12 | 2.152 | 0.0009 | 0.0031 | 0.0057 | 2.101 to 2.192 | 0.0042 to 0.0070 |

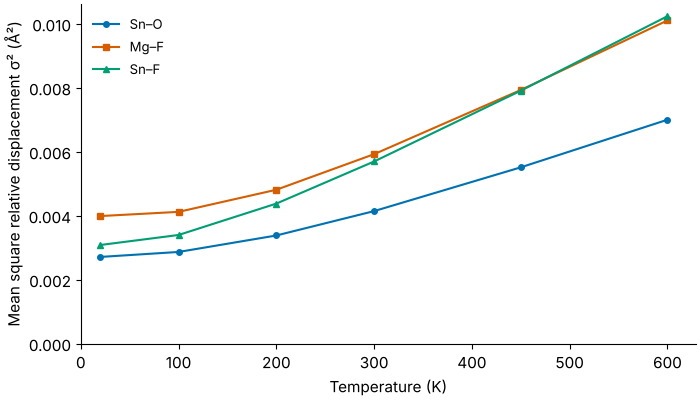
The mean σ² of each kind of near contact in S29. A stiff bond has a small value that rises slowly.

### Pair distribution

Every pair within 13.5 Å adds a Gaussian of variance σ² at its distance. With ρᵢⱼ(r) the pairs of two elements per Å and per atom, each counted from both of its atoms, ρ the atoms per Å³ and w an element's weight, G(r) = Σ wᵢ·wⱼ·ρᵢⱼ(r)/(⟨w⟩²·r) − 4πr·ρ. Here ρ = 1/13.717. For X-rays w is taken as the atomic number, and for neutrons it is the natural element's scattering length in pymatgen's table. At 300 K, in 1/Å²:

| r (Å) | X-rays | neutrons |
| --- | --- | --- |
| 1.20 | −1.10 | −1.10 |
| 1.30 | −1.19 | −1.19 |
| 1.40 | −1.28 | −1.28 |
| 1.50 | −1.37 | −1.37 |
| 1.60 | −1.47 | −1.47 |
| 1.70 | −1.55 | −1.55 |
| 1.80 | −1.41 | −1.12 |
| 1.90 | −0.13 | 1.84 |
| 2.00 | 1.15 | 3.44 |
| 2.10 | 2.67 | 2.48 |
| 2.20 | 0.43 | −0.20 |
| 2.30 | −1.67 | −1.78 |
| 2.40 | −1.99 | −1.79 |
| 2.50 | −1.76 | −1.20 |
| 2.60 | −1.30 | −0.35 |
| 2.70 | −0.64 | 1.02 |
| 2.80 | −0.17 | 2.28 |
| 2.90 | −0.28 | 2.17 |
| 3.00 | −0.76 | 1.00 |
| 3.10 | −1.46 | −0.43 |
| 3.20 | −1.91 | −1.24 |
| 3.30 | −1.96 | −1.45 |
| 3.40 | −0.75 | −1.13 |
| 3.50 | 2.93 | −0.25 |
| 3.60 | 5.93 | 0.40 |
| 3.70 | 5.32 | 0.47 |
| 3.80 | 3.09 | 0.40 |
| 3.90 | 1.89 | 0.44 |
| 4.00 | 1.86 | 0.17 |
| 4.10 | 1.30 | −0.51 |
| 4.20 | 0.11 | −0.93 |
| 4.30 | −1.01 | −0.95 |
| 4.40 | −1.64 | −0.77 |
| 4.50 | −1.75 | −0.46 |
| 4.60 | −1.39 | 0.07 |
| 4.70 | −0.82 | 0.70 |
| 4.80 | −0.31 | 1.14 |
| 4.90 | −0.07 | 1.12 |
| 5.00 | −0.35 | 0.67 |
| 5.10 | −1.14 | 0.07 |
| 5.20 | −1.76 | −0.32 |
| 5.30 | −1.63 | −0.25 |
| 5.40 | −0.60 | 0.32 |
| 5.50 | 0.70 | 1.02 |
| 5.60 | 0.92 | 1.10 |
| 5.70 | 0.02 | 0.52 |
| 5.80 | −0.90 | −0.22 |
| 5.90 | −1.08 | −0.68 |
| 6.00 | −0.78 | −0.81 |
| 6.10 | −0.62 | −0.86 |
| 6.20 | −0.45 | −0.83 |
| 6.30 | −0.02 | −0.77 |
| 6.40 | 0.53 | −0.78 |
| 6.50 | 1.36 | −0.69 |
| 6.60 | 2.25 | −0.36 |
| 6.70 | 2.22 | 0.00 |
| 6.80 | 1.25 | 0.25 |
| 6.90 | 0.30 | 0.33 |
| 7.00 | −0.31 | 0.32 |
| 7.10 | −0.35 | 0.57 |
| 7.20 | 0.19 | 1.05 |
| 7.30 | 0.75 | 1.38 |
| 7.40 | 0.94 | 1.48 |
| 7.50 | 0.84 | 1.33 |
| 7.60 | 0.60 | 0.89 |
| 7.70 | 0.03 | 0.28 |
| 7.80 | −0.85 | −0.43 |
| 7.90 | −1.47 | −1.00 |
| 8.00 | −1.38 | −1.20 |

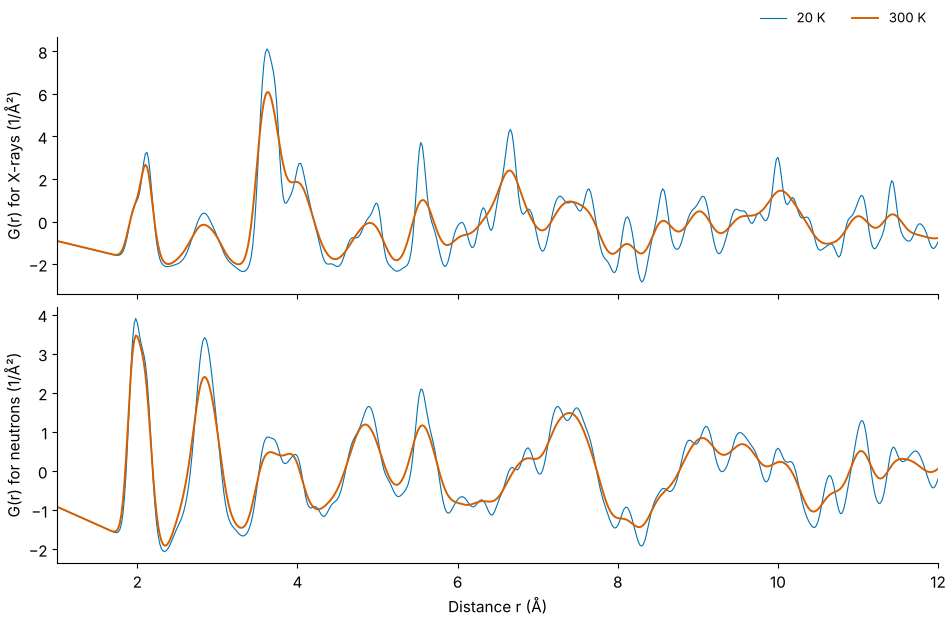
The reduced pair distribution function of S29 at 20 and 300 K, weighted for X-rays and for neutrons. The peaks' widths come from harmonic vibration alone, with no instrument's blur.

### Kinetic energies and isotopes

An atom's kinetic energy K is half of its share of every mode's energy, and its mean force constant is its mass times its mean square angular frequency. K exceeds the classical 3kT/2 by an amount that, when hot, goes as the force constant over the mass, so among one element's sites the stiffest draws the heavy isotopes most. Modes too soft to count elsewhere are given their classical energy here. For a nominal isotope one unit heavier than the element's mean mass m, whether or not it has one, ln β = (K/kT − 3/2)/(m + 1), to first order in the mass. For the first site below at 300 K that is (51.443/25.852 − 1.5)/(16.00 + 1) = 28.82×10⁻³. Between two phases at equilibrium the difference of their 1000 ln β is the vibrational part of the fractionation, per thousand. In the heaviest elements the nucleus's size matters more.

| Element | Atoms | Nearest neighbour (Å) | K at 20 K (meV) | K at 300 K | K at 600 K | Force constant (N/m) | 1000 ln β at 300 K | At 600 K |
| --- | --- | --- | --- | --- | --- | --- | --- | --- |
| O | 2 | 2.102 | 37.738 | 51.443 | 84.296 | 175 | 28.82 | 7.67 |
| O | 2 | 2.087 | 36.948 | 51.531 | 84.386 | 178 | 29.02 | 7.77 |
| F | 2 | 1.963 | 30.087 | 47.145 | 81.933 | 134 | 16.18 | 4.23 |
| F | 2 | 1.903 | 29.509 | 47.259 | 82.032 | 138 | 16.40 | 4.33 |
| F | 2 | 1.934 | 30.055 | 47.287 | 82.023 | 137 | 16.46 | 4.32 |
| F | 2 | 1.950 | 29.221 | 46.759 | 81.728 | 128 | 15.44 | 4.03 |
| F | 2 | 1.954 | 28.210 | 46.409 | 81.548 | 122 | 14.76 | 3.86 |
| F | 2 | 1.909 | 28.545 | 46.712 | 81.728 | 128 | 15.35 | 4.03 |
| F | 2 | 1.954 | 23.533 | 44.711 | 80.661 | 95 | 11.48 | 3.00 |
| F | 2 | 1.938 | 23.679 | 44.526 | 80.550 | 92 | 11.12 | 2.90 |
| F | 2 | 1.964 | 22.721 | 43.979 | 80.252 | 82 | 10.06 | 2.61 |
| F | 2 | 1.935 | 22.440 | 44.119 | 80.340 | 85 | 10.33 | 2.69 |
| F | 2 | 1.933 | 26.662 | 45.727 | 81.183 | 111 | 13.44 | 3.51 |
| F | 2 | 1.999 | 28.374 | 46.167 | 81.399 | 117 | 14.29 | 3.72 |
| F | 2 | 2.008 | 22.663 | 43.926 | 80.221 | 81 | 9.96 | 2.58 |
| F | 2 | 1.955 | 25.379 | 45.273 | 80.950 | 104 | 12.56 | 3.28 |
| Mg | 2 | 1.933 | 33.427 | 49.137 | 83.031 | 215 | 15.84 | 4.18 |
| Mg | 2 | 1.954 | 32.294 | 48.406 | 82.621 | 199 | 14.72 | 3.87 |
| Mg | 2 | 1.903 | 31.671 | 48.188 | 82.520 | 195 | 14.38 | 3.79 |
| Mg | 2 | 1.954 | 31.711 | 47.835 | 82.294 | 186 | 13.84 | 3.62 |
| Mg | 2 | 1.909 | 31.885 | 48.270 | 82.558 | 196 | 14.51 | 3.82 |
| Sn | 2 | 2.102 | 11.535 | 40.460 | 78.420 | 164 | 0.54 | 0.14 |
| Sn | 2 | 2.101 | 12.043 | 40.587 | 78.487 | 177 | 0.58 | 0.15 |
| Sn | 2 | 2.087 | 12.863 | 40.780 | 78.587 | 196 | 0.65 | 0.17 |
| Sn | 2 | 2.103 | 12.050 | 40.563 | 78.473 | 174 | 0.58 | 0.15 |

## Limits

As a test, six supercells were drawn from the harmonic phonons' own distribution of displacements, with zero-point motion. This is the rms force that the harmonic constants miss in them, as a share of the whole, at the first of 100, 300 and 600 K where it passes 40%. The test's supercell is smaller than the phonons', and has harmonic constants of its own. A large share need not shift an element's mean frequency much.

| T (K) | All atoms of S29 | O | F | Mg | Sn |
| --- | --- | --- | --- | --- | --- |
| 600 | 39% | 30% | 39% | 40% | 39% |

The motion is harmonic, so the peaks are symmetric. These values have no error bar of their own. For Mg in S29 40% of the rms force isn't harmonic at 600 K, so that element's motion is rough from there. No separate long-range electric term is added to the phonons, so the splitting of longitudinal from transverse optical modes is missing at Γ and rough near it.
